# Work function: NaInAgHgO2, polymorph F1

The slabs' levels are VASP's, in r²SCAN+rVV10.

The nominal charges in NaInAgHgO2 are Na +1, In +1, Ag +1, Hg +1 and O -2.

## Set-up

The slabs are cut from F1-1, the ordering of polymorph F1 that stands for the most weight at 300 K, 70%. The slabs are those of the surface energies, with the same indices.

As it is calculated here, without spin or U, the crystal is a metal, so it has a work function and no band edges. That is the energy from the Fermi level to the vacuum just outside a face.

## The (2 0 −3) face

The slab has 72 atoms in 2 repeats of the crystal, and as cut is 13.7 Å thick. No thicker one was run in DFT.

This is VASP's electrostatic energy of an electron, averaged over planes, on the slab's own zero. Each pair is a height above the slab's middle in Å and the energy in eV.

```
−13.74 4.262; −13.24 4.261; −12.74 4.261; −12.24 4.260; −11.74 4.259; −11.24 4.259; −10.74 4.257; −10.24 4.253; −9.74 4.241; −9.24 4.196; −8.74 4.016; −8.24 3.277; −7.74 2.101; −7.24 1.396; −6.74 0.200; −6.24 −0.720; −5.74 −0.106; −5.24 −0.233; −4.74 −3.803; −4.24 −6.762; −3.74 −7.775; −3.24 −4.188; −2.74 −3.511; −2.24 −4.279; −1.74 −6.148; −1.24 −4.138; −0.74 −5.778; −0.24 −6.234; 0.26 −5.146; 0.76 −3.206; 1.26 −3.509; 1.76 −6.235; 2.26 −6.919; 2.76 −4.821; 3.26 −3.988; 3.76 −4.489; 4.26 −5.516; 4.76 −3.968; 5.26 −1.207; 5.76 −1.388; 6.26 −0.908; 6.76 −0.379; 7.26 2.398; 7.76 3.307; 8.26 3.486; 8.76 3.530; 9.26 3.541; 9.76 3.543; 10.26 3.543; 10.76 3.543; 11.26 3.542; 11.76 3.542; 12.26 3.541; 12.76 3.541; 13.26 3.540; 13.76 3.539
```

The vacuum level, read 1.5 Å from the cell's edge, is 4.261 eV below the slab and 3.541 above it. It changes by 0.001 eV over the next 0.7 Å inward.

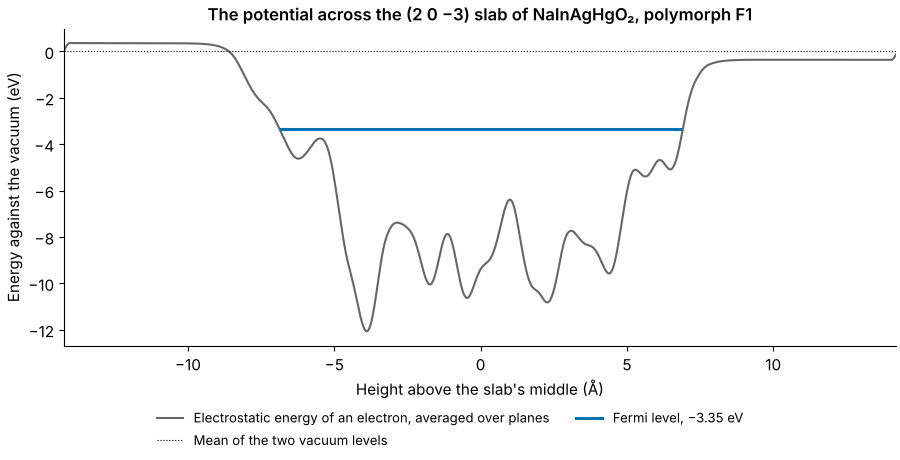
The potential across the (2 0 −3) slab in r²SCAN+rVV10, with its Fermi level. The step at the cell's edge is the dipole correction.

At each point of the relaxation the driver returned the mean vacuum level and the Fermi level, in eV.

| Point | Vacuum | Fermi level | Difference |
| --- | --- | --- | --- |
| 1 | 3.898 | 0.557 | 3.341 |
| 2 | 3.901 | 0.547 | 3.354 |

```
 E-fermi :   0.5472     XC(G=0):  -5.5886     alpha+bet : -4.8153
```

The slab's Fermi level is 0.547 eV, so its work function is 3.71 and 2.99 eV below and above.

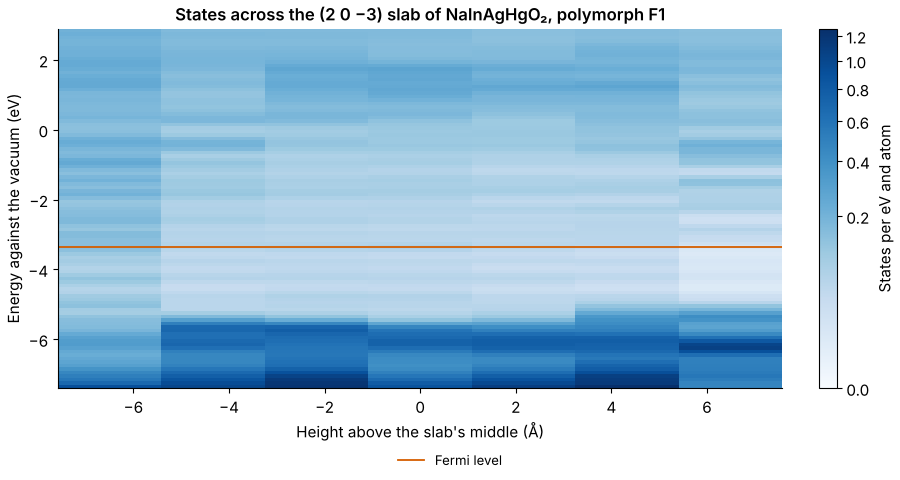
The density of states in slices across the (2 0 −3) slab in r²SCAN+rVV10, counting only what lies within the atoms' spheres, with each atom shared between its two nearest slices. It comes from a 10×2×1 mesh with each level broadened by a Gaussian of 0.1 eV, so edges are blurred and a wide band can show false dips. The colour scale is stretched at its low end, so that faint states show.

## The (1 0 −2) face

The slab has 72 atoms in 2 repeats of the crystal, and as cut is 11.2 Å thick. No thicker one was run in DFT.

This is VASP's electrostatic energy of an electron, averaged over planes, on the slab's own zero. Each pair is a height above the slab's middle in Å and the energy in eV.

```
−12.51 3.858; −12.01 3.858; −11.51 3.857; −11.01 3.856; −10.51 3.855; −10.01 3.854; −9.51 3.853; −9.01 3.852; −8.51 3.848; −8.01 3.835; −7.51 3.788; −7.01 3.607; −6.51 2.879; −6.01 0.276; −5.51 −4.097; −5.01 −4.877; −4.51 −2.639; −4.01 −2.276; −3.51 −5.095; −3.01 −7.922; −2.51 −7.409; −2.01 −6.281; −1.51 −4.255; −1.01 −3.535; −0.51 −5.776; −0.01 −7.540; 0.49 −5.969; 0.99 −3.288; 1.49 −4.157; 1.99 −5.716; 2.49 −8.076; 2.99 −8.416; 3.49 −4.354; 3.99 −1.129; 4.49 0.407; 4.99 0.379; 5.49 1.173; 5.99 2.708; 6.49 3.348; 6.99 3.469; 7.49 3.494; 7.99 3.499; 8.49 3.499; 8.99 3.498; 9.49 3.497; 9.99 3.495; 10.49 3.494; 10.99 3.493; 11.49 3.492; 11.99 3.491; 12.49 3.490
```

The vacuum level, read 1.5 Å from the cell's edge, is 3.857 eV below the slab and 3.492 above it. It changes by 0.002 eV over the next 0.7 Å inward.

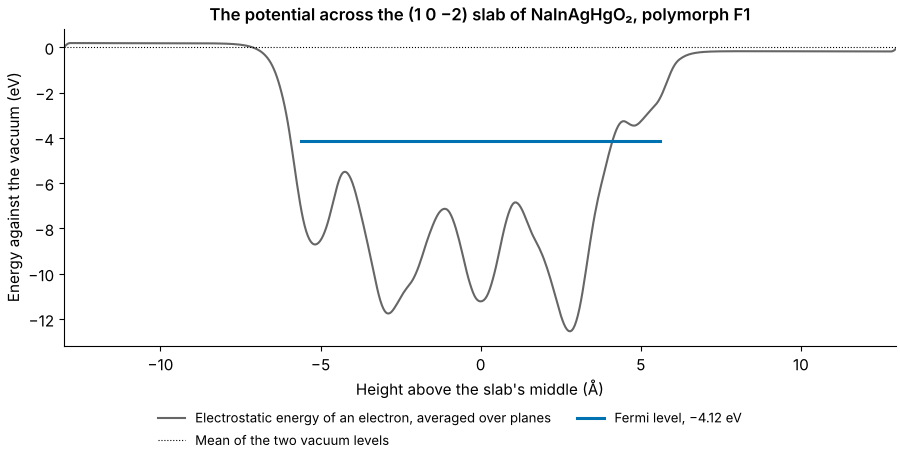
The potential across the (1 0 −2) slab in r²SCAN+rVV10, with its Fermi level. The step at the cell's edge is the dipole correction.

At each point of the relaxation the driver returned the mean vacuum level and the Fermi level, in eV.

| Point | Vacuum | Fermi level | Difference |
| --- | --- | --- | --- |
| 1 | 3.658 | −0.426 | 4.084 |
| 2 | 3.674 | −0.443 | 4.117 |

```
 E-fermi :  -0.4426     XC(G=0):  -5.0718     alpha+bet : -4.3078
```

The slab's Fermi level is −0.443 eV, so its work function is 4.30 and 3.94 eV below and above.

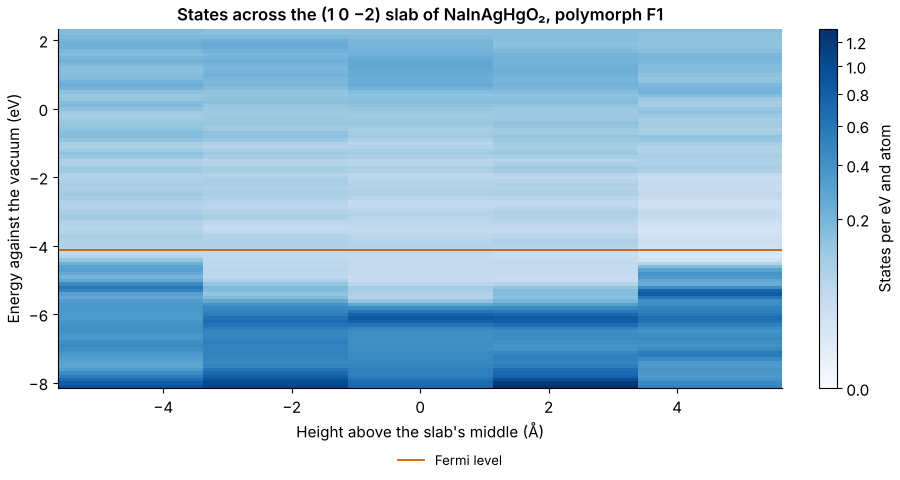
The density of states in slices across the (1 0 −2) slab in r²SCAN+rVV10, counting only what lies within the atoms' spheres, with each atom shared between its two nearest slices. It comes from a 10×1×1 mesh with each level broadened by a Gaussian of 0.1 eV, so edges are blurred and a wide band can show false dips. The colour scale is stretched at its low end, so that faint states show.

To test the mesh, the starting geometry of (2 0 −3) is run on 10×2×1 and on 14×3×1. The Fermi level and the planar averages, on each in turn:

```
 E-fermi :   0.5568     XC(G=0):  -5.5866     alpha+bet : -4.8159

−12.74 4.297; −11.24 4.294; −9.74 4.277; −8.24 3.306; −6.74 0.183; −5.24 0.034; −3.74 −7.831; −2.24 −4.225; −0.74 −5.775; 0.76 −3.203; 2.26 −6.909; 3.76 −4.450; 5.26 −1.468; 6.76 −0.459; 8.26 3.445; 9.76 3.505; 11.26 3.503; 12.76 3.500

 E-fermi :   0.5716     XC(G=0):  -5.5938     alpha+bet : -4.8165

−12.74 4.331; −11.24 4.320; −9.74 4.289; −8.24 3.308; −6.74 0.186; −5.24 0.040; −3.74 −7.817; −2.24 −4.210; −0.74 −5.760; 0.76 −3.192; 2.26 −6.901; 3.76 −4.436; 5.26 −1.459; 6.76 −0.462; 8.26 3.421; 9.76 3.461; 11.26 3.454; 12.76 3.453
```

The work function is 3.898 − (0.557) = 3.341 eV on the first, and 3.892 − (0.572) = 3.320 on the second.

## Result and limits

In r²SCAN+rVV10 the work function is 3.71 and 2.99 eV on the two sides of (2 0 −3) and 4.30 and 3.94 eV on the two sides of (1 0 −2). On (2 0 −3) a finer mesh changes it by 0.02 eV. Where a face was relaxed in DFT, its error bar adds that to its last step's change in quadrature, and leaves out the slab's thickness and the functional. The faces are clean and in vacuum. Water, adsorbates or another termination add dipoles, which would move these levels. Spin–orbit coupling is left out.
